# Growing a film: the amorphous limit and substrates: Na2Li2TiSiF12, polymorph S40

The nominal charges in Na2Li2TiSiF12 are Na +1, Li +1, Ti +4, Si +4 and F -1.

Five copies of S1, of 108 atoms each, were melted in the learned potential at 2500 K, which is superheated and no melting point, and held there for 8 ps. Each liquid was relaxed as it stood, and also cooled from 1875 to 500 K at 43 K/ps and then relaxed.

To melt it, the crystal was expanded and heated in steps. The slowest element's mean square displacement in each step, as the median of the five, and then in each held liquid over its second half:
```
1200 K  0.35 Å²
1600 K  0.88 Å²
2000 K  1.91 Å²
2500 K  8.54 Å²
in the liquids: 8.3 17.6 8.5 16.6 4.2 Å²
```

Energies in meV/atom at 0 K. Strongest Bragg peak (S1 has 0.75; above 0.5 not counted as a glass). Share of the nominal anions bonded to another one.
```
melt  quench   E - E(S1)  V/V(S1)  Bragg peak  paired anions
   1  at once     +100.1     1.18        0.12           0.00
   2  at once      +90.2     1.12        0.13           0.00
   3  at once     +106.2     1.13        0.16           0.00
   4  at once      +96.7     1.21        0.19           0.00
   5  at once      +83.2     1.11        0.14           0.00
   1  cooled       +72.0     1.13        0.18           0.00
   2  cooled       +85.1     1.19        0.13           0.00
   3  cooled       +50.3     1.09        0.20           0.00
   4  cooled       +79.3     1.15        0.10           0.00
   5  cooled       +69.1     1.10        0.12           0.00
at once: 5 glasses, lowest +83.2, mean +95.3, standard deviation 8.9
cooled: 5 glasses, lowest +50.3, mean +71.2, standard deviation 13.2
```

The samples are small and were cooled in picoseconds, so a real amorphous film would lie lower, and the limit is an upper bound. The standard deviation is between melts, and leaves out the error of the potential. Only lattices were compared, with nothing calculated of the interface or of reactions at it. Matches in large cells often arise by chance.

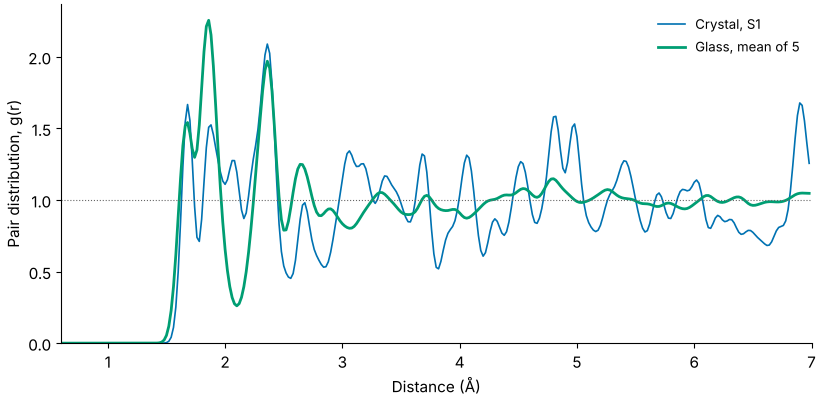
The pair distribution of all atoms in S1 and in the cooled glasses, broadened by 0.05 Å.

Each close polymorph's matches follow. Planes are indexed in the conventional cell on the first line, and a positive strain stretches the film.

```
S40: Pc, a b c 5.103 10.565 8.810, angles 90.0 125.2 90.0, from DFT
substrate  face        film plane  cells, film:substrate  area (Å²)  film's strains (%)
MgO        (1 1 0)     (0 1 0)                       1:3       37.2  +0.81 +0.35
InP        (1 1 0)     (0 1 0)                       2:3       73.5  +0.23 -0.23
Al2O3      (0 1 -1 2)  (0 1 0)                       2:3       72.9  +0.32 -1.12
Au         (1 1 1)     (0 1 0)                      2:10       72.9  +0.72 -1.54
Cu         (1 1 1)     (0 1 1)                      1:12       65.9  +2.32 -1.32
LiNbO3     (0 0 0 1)   (0 2 1)                       1:4       90.6  +0.27 -0.84
substrates that match: 9 of 29, the first 6 shown
```

```
F1: P2_12_12, a b c 4.766 4.953 17.261, angles 90.0 90.0 90.0, from DFT, at this ordering's positions with shared sites taken as one
substrate  face        film plane  cells, film:substrate  area (Å²)  film's strains (%)
Au         (1 1 1)     (1 0 0)                      1:12       87.5  +1.46 +0.85
Cu         (1 1 1)     (1 0 0)                      1:16       87.8  +1.67 +1.06
Pt         (1 1 1)     (0 1 2)                      1:14       93.6  +0.96 -2.29
Al2O3      (0 1 -1 2)  (0 1 2)                       1:4       97.2  +2.85 -0.34
substrates that match: 4 of 29
```

```
S45: P1, a b c 8.528 9.689 9.806, angles 119.6 115.8 90.0, from DFT
substrate  face        film plane  cells, film:substrate  area (Å²)  film's strains (%)
KTaO3      (1 1 1)     (1 0 0)                       1:3       82.4  +0.67 -0.93
ZnO        (0 0 0 1)   (1 0 0)                       1:9       81.4  +0.04 -1.55
MgO        (1 1 0)     (0 1 0)                       1:6       74.4  +0.56 -1.81
MgAl2O4    (1 1 1)     (1 0 0)                       1:3       84.5  +1.94 +0.32
BaF2       (0 0 1)     (0 1 0)                       1:4       76.0  +2.25 -1.26
Pt         (1 1 1)     (1 0 0)                      1:12       80.2  -0.68 -2.26
substrates that match: 6 of 29
```

```
F2: P-31c, a b c 4.984 4.984 9.486, angles 90.0 90.0 120.0, from DFT, at this ordering's positions with shared sites taken as one
substrate  face        film plane  cells, film:substrate  area (Å²)  film's strains (%)
Au         (1 1 1)     (0 0 1)                       1:3       21.9  +0.83 +0.83
Cu         (1 1 1)     (0 0 1)                       1:4       22.0  +1.04 +1.04
LiNbO3     (0 0 0 1)   (0 0 1)                       1:1       22.7  +2.64 +2.64
MgO        (1 1 1)     (0 0 1)                       1:3       22.8  +2.88 +2.88
Al2O3      (0 1 -1 2)  (1 0 0)                       1:2       48.6  +2.68 +0.13
BaF2       (0 0 1)     (1 0 0)                       2:5       95.0  +2.77 -2.19
substrates that match: 6 of 29
```

```
F3: P312, a b c 4.980 4.980 4.757, angles 90.0 90.0 120.0, from DFT, at this ordering's positions with shared sites taken as one
substrate  face        film plane  cells, film:substrate  area (Å²)  film's strains (%)
Au         (1 1 1)     (0 0 1)                       1:3       21.9  +0.90 +0.90
Cu         (1 1 1)     (0 0 1)                       1:4       22.0  +1.11 +1.11
LiNbO3     (0 0 0 1)   (0 0 1)                       1:1       22.7  +2.71 +2.71
Al2O3      (0 1 -1 2)  (1 0 0)                       1:1       24.3  +2.75 -0.16
MgO        (1 1 1)     (0 0 1)                       1:3       22.8  +2.96 +2.96
KTaO3      (1 1 1)     (1 1 0)                       2:3       82.4  +2.51 -2.08
substrates that match: 7 of 29, the first 6 shown
```

```
S51: P2, a b c 4.709 8.577 9.924, angles 90.0 90.3 90.0, from DFT
substrate  face        film plane  cells, film:substrate  area (Å²)  film's strains (%)
Pt         (1 1 1)     (0 0 1)                       1:6       40.1  +2.19 -2.83
CdTe       (1 1 0)     (0 1 1)                       1:2       60.2  -0.51 -2.06
Al2O3      (1 0 -1 0)  (0 1 1)                       1:1       61.6  +0.89 -1.19
Au         (1 1 1)     (1 0 0)                      1:12       87.5  +1.49 +1.28
Cu         (1 1 1)     (1 0 0)                      1:16       87.8  +1.70 +1.49
ZnO        (0 0 0 1)   (0 0 1)                       2:9       81.4  +2.92 -2.13
substrates that match: 7 of 29, the first 6 shown
```

```
S34: P31c, a b c 4.984 4.984 18.988, angles 90.0 90.0 120.0, from DFT
substrate  face        film plane  cells, film:substrate  area (Å²)  film's strains (%)
Au         (1 1 1)     (0 0 1)                       1:3       21.9  +0.83 +0.83
Cu         (1 1 1)     (0 0 1)                       1:4       22.0  +1.04 +1.04
LiNbO3     (0 0 0 1)   (0 0 1)                       1:1       22.7  +2.64 +2.64
MgO        (1 1 1)     (0 0 1)                       1:3       22.8  +2.89 +2.89
Al2O3      (0 1 -1 2)  (1 0 0)                       1:4       97.2  +2.68 +0.05
substrates that match: 5 of 29
```

```
S35: P3, a b c 4.991 4.991 18.948, angles 90.0 90.0 120.0, from DFT
substrate  face        film plane  cells, film:substrate  area (Å²)  film's strains (%)
Au         (1 1 1)     (0 0 1)                       1:3       21.9  +0.68 +0.68
Cu         (1 1 1)     (0 0 1)                       1:4       22.0  +0.89 +0.89
LiNbO3     (0 0 0 1)   (0 0 1)                       1:1       22.7  +2.49 +2.49
MgO        (1 1 1)     (0 0 1)                       1:3       22.8  +2.73 +2.73
Al2O3      (0 1 -1 2)  (1 0 0)                       1:4       97.2  +2.53 +0.26
substrates that match: 5 of 29
```

Those substrates' conventional cells, in Å, as relaxed in r²SCAN+rVV10:
```
MgO      Fm-3m     4.187 4.187 4.187
InP      F-43m     5.887 5.887 5.887
Al2O3    R-3c      4.750 4.750 12.962
Au       Fm-3m     4.103 4.103 4.103
Cu       Fm-3m     3.561 3.561 3.561
LiNbO3   R3c       5.115 5.115 13.844
Pt       Fm-3m     3.929 3.929 3.929
KTaO3    Pm-3m     3.982 3.982 3.982
ZnO      P6_3mc    3.231 3.231 5.201
MgAl2O4  Fd-3m     8.064 8.064 8.064
BaF2     Fm-3m     6.166 6.166 6.166
CdTe     F-43m     6.523 6.523 6.523
```
